# Polymorphs under pressure: Sr2CdSi6Pb3O18, polymorph F1

DFT here is VASP in r²SCAN+rVV10.

The nominal charges in Sr2CdSi6Pb3O18 are Sr +2, Cd +2, Si +4, Pb +2 and O -2.

## The polymorphs of Sr2CdSi6Pb3O18 under pressure

Pressure favours the denser polymorph, since its free energy rises at a rate equal to its volume. All are counted from F1, which has the lowest free energy at 300 K among those calculated in DFT, though it need not have the lowest static energy. To first order, one that lies ΔF above it and differs in volume by ΔV overtakes it at P = −ΔF/ΔV, where one GPa times one Å³ is 6.2415 meV. The static energy ΔE gives a second estimate, without vibrations or the orderings' entropy.

No new runs are needed for this. A static energy is that of the polymorph's lowest state, as it was relaxed for the ranking in r²SCAN+rVV10, with no spin–orbit coupling, and a volume is the mean over its states by their shares at 300 K. The free energies are those of the polymorphs' ranking, which adds the learned potential's harmonic vibrations and the orderings' entropy to DFT's energies. A relaxation settles a volume only roughly, so a ΔV within a chosen 0.5%, here 0.069 Å³/atom, is taken to leave the crossing unresolved.

| polymorph | volume (Å³/atom) | ΔV (Å³/atom) | ΔF at 300 K (meV/atom) | static ΔE (meV/atom) | crossing at 300 K (GPa) | static crossing (GPa) |
| --- | --- | --- | --- | --- | --- | --- |
| F1 | 13.823 | 0.000 | 0.00 | 0.00 | — | — |
| F3 | 13.732 | -0.091 | +2.15 | +1.40 | 3.79 | 2.46 |
| F2 | 13.826 | +0.003 | +4.23 | +3.49 | unresolved | unresolved |
| S37 | 13.967 | +0.144 | +5.08 | +3.84 | none | none |
| S614 | 14.382 | +0.559 | +19.31 | +22.44 | none | none |
| S1482 | 14.521 | +0.698 | +35.93 | +39.97 | none | none |

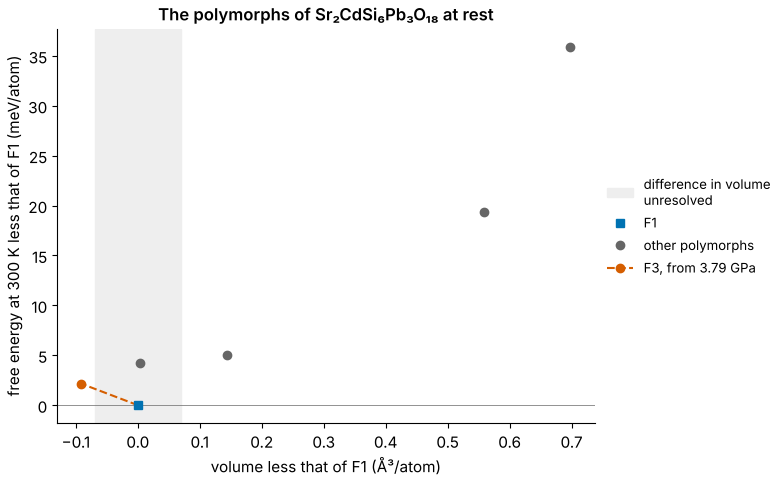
Each polymorph's free energy at 300 K against its static volume, both counted from those of F1. Pressure favours the points to the left. A dashed line leads to each polymorph that takes over, and its steepness is proportional to the pressure at which it does.

First order neglects that two polymorphs may compress differently, so it holds only at a pressure that is small beside the bulk modulus. That of F1's main ordering is 72.4 GPa, and the order is followed to a fifth of it, 14.5 GPa. At 300 K, F3 takes over from F1 at 2.15/(0.091 × 6.2415) = 3.79 GPa. Moving their difference in volume by 0.069 either way makes that 2.15 to above 14.5 GPa, and each meV per atom of error in their free energies moves it by 1.76 GPa.

### How far to trust it

The thermal terms are the learned potential's and harmonic, which is poor for a polymorph with soft modes, and nothing here measures their error. The volumes are static ones at rest, so thermal expansion is left out. Only polymorphs that were calculated in DFT are compared, so a denser one that is high at rest would be missed, and so would decomposition into other compounds.
